# The statistical mechanics of Al5N3P2O12

The nominal charges in Al5N3P2O12 are Al +3, N +5, P -3 and O -2. This works out the orderings within each of its polymorphs, which polymorph is lowest at each temperature, and whether it would split into other compounds. These energies come from a learned interatomic potential, not from DFT, and are for static structures at zero pressure. Heights are in meV per atom above the lowest state that the search found. A structure is given by its space group, its conventional cell in Å and degrees, and one atom of each site, with its Wyckoff position and fractional coordinates. Wave vectors and meshes refer to the primitive cell that was calculated, which isn't always the one printed. An atom's neighbours are those within 1.2 times the distance of its nearest, with each distance scaled by the two atoms' covalent radii, and any within the sum of those radii.

## Exchanges

The energy in eV to exchange two atoms and relax, from the cheapest to the dearest exchange tried:
In S1, in a cell of 44 atoms: N with Al, 5.12 to 11.30; O with P, 7.43 to 21.21.
In S2, in a cell of 44 atoms: N with Al, 4.00 to 12.76; O with P, 6.46 to 24.29.
In S3, in a cell of 44 atoms: N with Al, 6.53 to 12.96; O with P, 7.33 to 18.83.
In S4, in a cell of 44 atoms: N with Al, 4.31 to 12.12; O with P, 5.72 to 23.48.
In S5, in a cell of 44 atoms: N with Al, 1.92 to 11.66; O with P, 7.96 to 23.06.
In S6, in a cell of 44 atoms: N with Al, 5.30 to 11.56; O with P, 6.78 to 22.89.
In S7, in a cell of 44 atoms: N with Al, 1.91 to 12.23; O with P, 12.10 to 22.51.
In S8, in a cell of 44 atoms: N with Al, 5.36 to 11.88; O with P, 6.86 to 19.23.
In S9, in a cell of 44 atoms: N with Al, 7.41 to 14.92; O with P, 13.35 to 23.06.
In S10, in a cell of 44 atoms: N with Al, 4.40 to 12.53; O with P, 6.49 to 22.83.
In S11, in a cell of 44 atoms: N with Al, 7.49 to 11.31; O with P, 12.29 to 21.66.
In S12, in a cell of 44 atoms: N with Al, 5.42 to 13.55; O with P, 6.21 to 21.94.

## Competing phases

61 phases of these elements were relaxed in the same potential. They are known or predicted structures, some with an element swapped. The lowest mixture of them with the composition Al5N3P2O12, by shares of the atoms, with formation energies in eV per atom:
0.3636 of Al2O3 (R-3c), -3.4591
0.0242 of P3N5 (C2/c), -0.2900
0.4909 of AlPO4 (P3221), -2.9809
0.1212 of N2 (Pa-3), 0.0000
The mixture's formation energy is -2.7283 and that of the lowest state of Al5N3P2O12 is -2.5918 eV per atom, so the crystal lies 136.5 meV/atom above the mixture at 0 K, without zero-point energy. At 0 K in this potential, Al5N3P2O12 is unstable against decomposition into Al2O3, P3N5, AlPO4 and N2. A competing phase that the list lacks would raise that height.

Other phases, with the space group that each started in, its formation energy in eV per atom and its height in meV per atom above that mixture's plane:
N2 (P42/mnm) 0.000, 0
N2 (R-3c) 0.002, +2
AlPO4 (P2/c) -2.979, +2
AlPO4 (I-4) -2.970, +11
Al3PO7 (R3m) -3.181, +18
Al2O3 (C2/m) -3.433, +26
Al2O3 (Pna21) -3.430, +29
P4N6O (Pnnm) -0.551, +38
P4N6O (Pc) -0.540, +49
P3N5 (Imm2) -0.236, +54
Al11NO15 (P1) -3.264, +71
Al17N3O21 (P1) -3.132, +82
Al3NO3 (Pnma) -2.875, +106
Al3NO3 (R-3m) -2.872, +109
PNO (I212121) -1.253, +134
AlP3O9 (Cc) -2.659, +138
PNO (Cc) -1.248, +139
AlP3O9 (P21/c) -2.656, +141
AlP3O9 (P-3c1) -2.656, +142
AlP3O9 (Cc) -2.650, +147
PNO (P1) -1.234, +152
PNO (P32) -1.233, +153
AlN (P63mc) -1.607, +177
AlN (F-43m) -1.581, +204
Al5O8 (P63mc) -3.167, +289
P2O5 (Pnma) -2.215, +424
P2O5 (Fdd2) -2.207, +432
P2O5 (P212121) -2.195, +445
PO2 (Pnma) -2.065, +450
P4O9 (R-3c) -2.112, +470
P2O5 (R3c) -2.167, +472
PO2 (C2/c) -2.016, +499
P (Cmce) 0.000, +773
P (P2/c) 0.006, +779
P (P-1) 0.009, +783
P (Pmna) 0.109, +883
AlPO6 (P21/c) -2.171, +912
AlP (F-43m) -0.765, +1407
AlP (P63mc) -0.759, +1412
AlN5O14 (C2) -0.502, +2046
AlN5O14 (I-4) -0.489, +2060
NO2 (Im-3) -0.049, +2208
NO2 (P21/c) -0.046, +2211
NO2 (Im-3) -0.014, +2243
N2O5 (P63/mmc) -0.056, +2362
NO4 (Pna21) 0.055, +2764
O2 (C2/m) 0.000, +3386
O2 (P41212) 0.003, +3388
Al (Fm-3m) 0.000, +3569
Al (P63/mmc) 0.014, +3583
Al (P63/mmc) 0.035, +3604
Al (Im-3m) 0.105, +3674

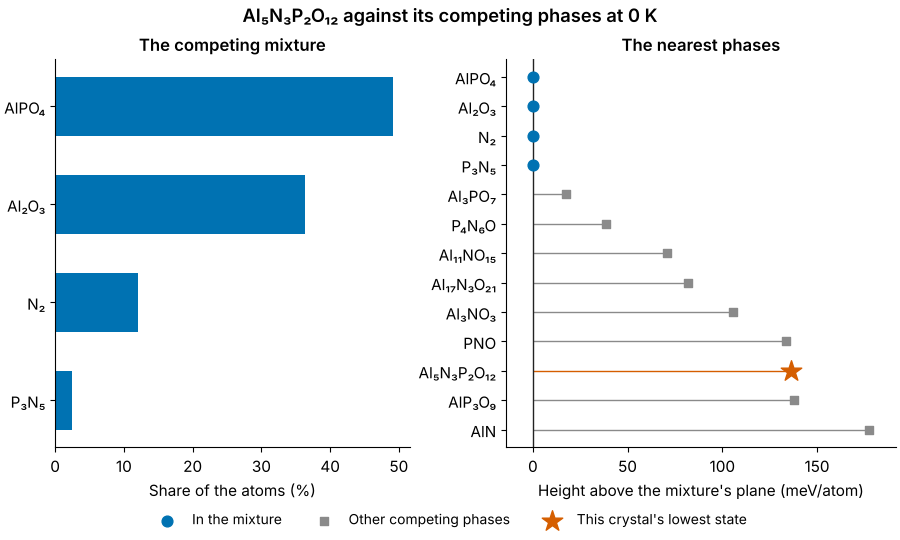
At 0 K the lowest state of Al5N3P2O12 lies 136.5 meV/atom above the lowest mixture of the competing phases that were tried, which by shares of the atoms is 49% AlPO4, 36% Al2O3, 12% N2 and 2.4% P3N5. On the right, the lowest form of each nearby phase is set against a plane through the mixture's energies.

## The polymorphs against temperature

A polymorph is one ordered structure, or one framework with all its orderings, and states of nearly the same structure count as one. Its free energy is its static energy, with the free energy of its own orderings if it has any, plus harmonic vibrations, which for a framework are interpolated between those of up to three orderings. The symmetry copies of a framework's lowest ordering don't count as entropy in it. Polymorphs don't mix: at each temperature the crystal takes the one of lowest free energy. The harmonic estimate flatters floppy frameworks, above all when hot, and knows nothing of melting. Orderings are worked out for only a few frameworks at most, so any other polymorph has no entropy of mixing, and its free energy is an upper bound.

The polymorphs in order of free energy at 300 K, with the space group (at a tolerance of its own, so it can differ from the other tables') and the volume in Å³/atom of the lowest state, and the energy in meV per atom above the products: static, and then the free energy at 100, 300, 600 and 900 K:
S2, P1, 12.62: +136.8; +138.7, +152.9, +173.3, +194.9
S1, P1, 12.58: +136.4; +138.5, +153.2, +174.3, +196.5
S3, P1, 12.76: +141.8; +144.2, +158.5, +179.2, +201.0
S4, P1, 12.69: +145.9; +147.0, +160.4, +179.4, +199.6
S6, P1, 12.66: +147.2; +148.3, +161.8, +181.1, +201.4
S5, P1, 12.75: +146.8; +148.3, +162.4, +182.5, +203.7
S11, P1, 12.88: +149.2; +150.4, +163.1, +181.1, +200.2
S9, P1, 12.87: +148.7; +150.2, +163.3, +181.9, +201.7
S15, P1, 12.87: +149.7; +151.0, +163.9, +182.1, +201.6
S7, P1, 12.88: +148.0; +150.0, +164.0, +184.0, +205.2
S12, P1, 12.76: +149.3; +150.6, +164.1, +183.3, +203.6
S8, P1, 12.87: +148.3; +150.3, +164.2, +184.1, +205.2
S13, P1, 12.85: +149.5; +151.2, +164.7, +183.8, +204.2
S14, P1, 12.78: +149.6; +151.0, +164.8, +184.5, +205.3
S102, P1, 14.41: +168.9; +168.2, +177.7, +190.7, +204.8 (soft modes, so its free energy is rough)
S107, P1, 14.41: +169.2; +168.4, +177.9, +190.8, +204.8 (soft modes, so its free energy is rough)

Would Al5N3P2O12 split into other compounds? At each temperature in K, its lowest polymorph, that polymorph's free energy in meV per atom above the products', so that it splits where this is positive, and the reaction:
0 (static): S1, +136.5; 15 Al5N3P2O12 → 24 Al2O3 + P3N5 + 27 AlPO4 + 40 N (as solid N2)
100: S1, +138.5; 15 Al5N3P2O12 → 24 Al2O3 + P3N5 + 27 AlPO4 + 20 N2 (gas)
200: S2, +146.1; 15 Al5N3P2O12 → 24 Al2O3 + P3N5 + 27 AlPO4 + 20 N2 (gas)
300: S2, +152.9; 15 Al5N3P2O12 → 24 Al2O3 + P3N5 + 27 AlPO4 + 20 N2 (gas)
450: S2, +162.5; 15 Al5N3P2O12 → 24 Al2O3 + P3N5 + 27 AlPO4 + 20 N2 (gas)
600: S2, +173.3; 10 Al5N3P2O12 → 2 P + 16 Al2O3 + 18 AlPO4 + 15 N2 (gas)
750: S2, +184.2; 10 Al5N3P2O12 → 2 P + 16 Al2O3 + 18 AlPO4 + 15 N2 (gas)
900: S2, +194.9; 10 Al5N3P2O12 → 2 P + 16 Al2O3 + 18 AlPO4 + 15 N2 (gas)
The gases considered don't include P4 vapour, so the hot rows may put the products too high, and the crystal too stable.

In this potential, at 100, 200, 300 and 450 K Al5N3P2O12 is unstable, and would split into Al2O3, AlPO4, P3N5 and N2 gas; at 600, 750 and 900 K it is unstable, and would split into Al2O3, AlPO4, P and N2 gas. The products are the lowest mixture of the competing phases at each temperature, as ordered harmonic solids or ideal gases at 1 bar. There are no liquids, so a temperature at which a gas appears is rough. They form no solid solutions, which flatters a hot crystal. Nothing here says how fast it would split. AlPO4 and N2 had over 1% of imaginary modes in a small supercell, which were counted as real, so the products' free energy is rough.

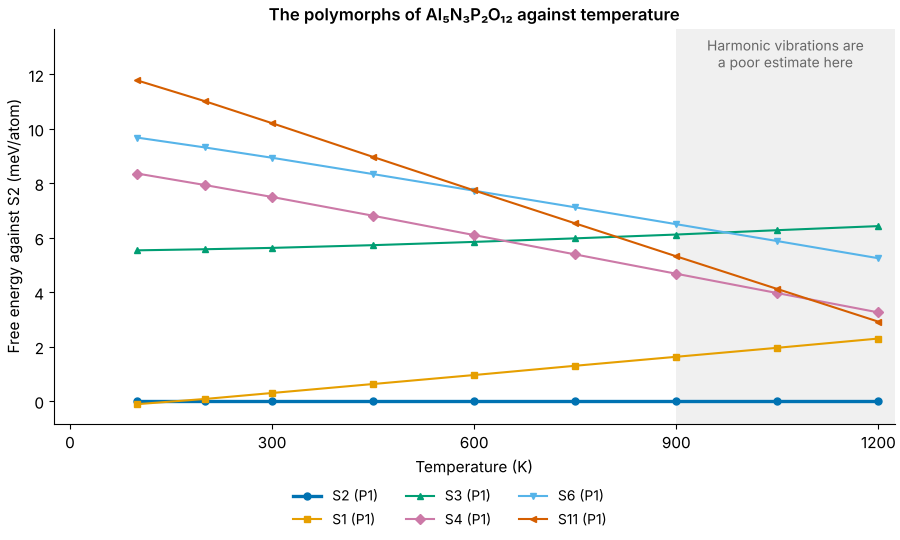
The free energies of the 6 polymorphs that come nearest to the lowest at some temperature up to 900 K, each with harmonic vibrations and any orderings of its own. The lowest is S1 at 100 K and S2 from 200 to 900 K. The next is S1 at 300 K, 0.3 meV/atom higher, and S1 at 900 K, 1.6 meV/atom higher.

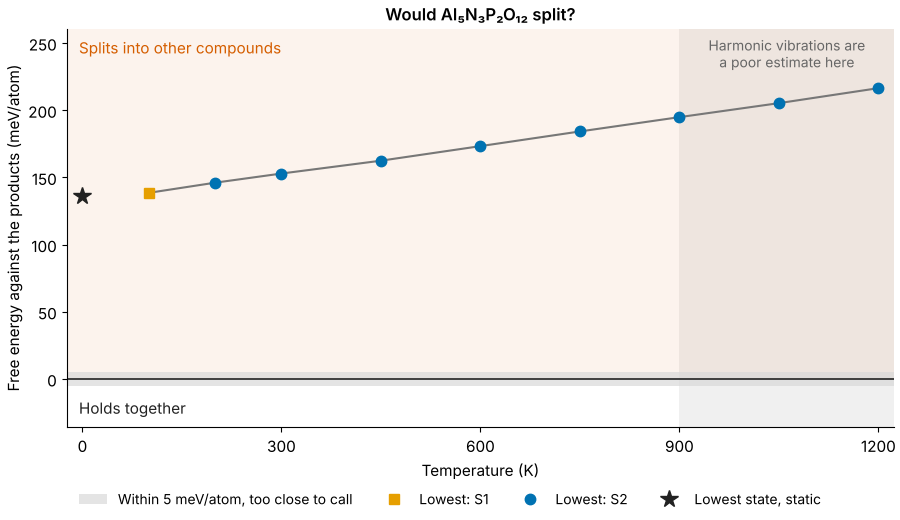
The free energy of the lowest polymorph against the lowest products at each temperature, in the learned potential with harmonic vibrations on both sides. It lies at +152.9 meV/atom at 300 K and +194.9 at 900 K. The products are Al2O3, AlPO4, P3N5 and N2 gas at 300 K, and Al2O3, AlPO4, P and N2 gas at 900 K. By 1200 K they are Al2O3, AlPO4, N2 gas and P2 gas. They form no solid solutions, and nothing is allowed to melt.
